# Charges and bonding: TaTlRuO5, polymorph S9

The nominal charges in TaTlRuO5 are Ta +5, Tl +1, Ru +4 and O -2.

It is one ordered structure, in space group Pnma.

Bader's analysis divides space at the surfaces across which the electron density has no gradient, so that each nucleus has a basin. The basins were found in the density of all electrons, rebuilt from the projector-augmented waves, with the weights of Yu and Trinkle in critic2. The smooth valence density was then added up in them, since a grid can't resolve the cusps at the nuclei.

The cell has 32 atoms, and these vectors in Å, which fix the axes x, y and z and all fractional coordinates: a₁ = (0.0000, -3.1916, 0.0000); a₂ = (-7.2191, 0.0000, 0.0000); a₃ = (0.0000, 0.0000, -16.5112). The density is that of r²SCAN+rVV10 in VASP at 600 eV, on a 10×5×2 mesh of k-points, and is tabulated on a grid of 48×108×240 points. A Hubbard U − J of 2.3 eV on the d shell of Ru is added, as calculated in VASP for this composition, chosen within the range tried to match half of HSE06's gap, and the structure is kept as it was relaxed, without a U and with the relaxation's own spins. That relaxation ended with no gap. The spins are in the lowest collinear order that was found for a cell of 32 atoms, with opposed sublattices.

```
       N       E                     dE             d eps       ncg     rms          rms(c)
DAV:   1     0.782745992331E+04    0.78275E+04   -0.15024E+05 38448   0.242E+03
DAV:   2     0.100551509614E+04   -0.68219E+04   -0.65359E+04 44520   0.121E+03
DAV:   3    -0.597702181992E+03   -0.16032E+04   -0.15113E+04 52133   0.620E+02
DAV:   4    -0.835651202841E+03   -0.23795E+03   -0.22711E+03 64495   0.247E+02
DAV:   5    -0.857300413041E+03   -0.21649E+02   -0.20682E+02 68480   0.788E+01
DAV:   6    -0.859410382723E+03   -0.21100E+01   -0.20032E+01 71640   0.199E+01    0.664E+01
DAV:   7    -0.688272118740E+03    0.17114E+03   -0.10405E+02 58552   0.574E+01    0.508E+01
DAV:   8    -0.679616326137E+03    0.86558E+01   -0.74891E+01 64990   0.358E+01    0.418E+01
DAV:   9    -0.681848694048E+03   -0.22324E+01   -0.85649E+00 64196   0.203E+01    0.218E+01
DAV:  10    -0.681900014341E+03   -0.51320E-01   -0.59015E+00 65488   0.105E+01    0.697E+00
DAV:  11    -0.682048564242E+03   -0.14855E+00   -0.12554E+00 67413   0.587E+00    0.372E+00
DAV:  12    -0.682000876255E+03    0.47688E-01   -0.35493E-01 63776   0.323E+00    0.303E+00
DAV:  13    -0.682011799475E+03   -0.10923E-01   -0.47396E-02 67309   0.129E+00    0.173E+00
DAV:  14    -0.682018208786E+03   -0.64093E-02   -0.58625E-02 61808   0.139E+00    0.579E-01
DAV:  15    -0.682018601003E+03   -0.39222E-03   -0.79579E-03 62237   0.659E-01    0.329E-01
DAV:  16    -0.682018894922E+03   -0.29392E-03   -0.42345E-03 64744   0.321E-01    0.123E-01
DAV:  17    -0.682018983500E+03   -0.88578E-04   -0.62563E-04 62621   0.160E-01    0.129E-01
DAV:  18    -0.682019175370E+03   -0.19187E-03   -0.43077E-04 57712   0.707E-02    0.626E-02
DAV:  19    -0.682019290501E+03   -0.11513E-03   -0.34903E-04 55998   0.723E-02    0.505E-02
DAV:  20    -0.682019349169E+03   -0.58668E-04   -0.22933E-04 41880   0.596E-02    0.341E-02
DAV:  21    -0.682019394517E+03   -0.45348E-04   -0.22076E-04 46693   0.380E-02    0.289E-02
DAV:  22    -0.682019427511E+03   -0.32994E-04   -0.26915E-04 37632   0.465E-02    0.203E-02
DAV:  23    -0.682019441174E+03   -0.13663E-04   -0.13371E-04 46443   0.329E-02    0.143E-02
DAV:  24    -0.682019443024E+03   -0.18496E-05   -0.69099E-06 27128   0.187E-02
   1 F= -.68201944E+03 E0= -.68201944E+03  d E =-.286925E-08  mag=    -0.0000
```

This is critic2's table, with the atoms in order of atomic number. Volumes are in bohr³, each of 0.14818 Å³. The last column has the valence electrons in each basin, and the columns cp, ncp and mult, which label the sites, aren't used. Nor are Pop and Lap, the sums of the whole density and its Laplacian, which the cusps spoil.

```
* Integrated atomic properties
# Integrable properties 1 to 4
# Id   cp   ncp   Name  Z   mult     Volume            Pop             Lap          electrons
  1    1    1      O    8   --   7.47752518E+01  9.24907031E+00 -4.04471532E-01  7.26441601E+00
  2    2    1      O    8   --   7.47752419E+01  9.24906998E+00 -4.04469980E-01  7.26441587E+00
  3    3    2      O    8   --   6.79751634E+01  9.28130033E+00  1.05273320E+00  7.05328078E+00
  4    4    3      O    8   --   7.13322558E+01  9.11661219E+00  6.11388465E-01  7.12239064E+00
  5    5    4      O    8   --   7.38502981E+01  9.21434117E+00  2.71953646E-01  7.01750917E+00
  6    6    1      O    8   --   7.47752457E+01  9.24906999E+00 -4.04471566E-01  7.26441587E+00
  7    7    5      O    8   --   7.59941813E+01  9.18753299E+00  4.78119184E-01  7.16845948E+00
  8    8    3      O    8   --   7.13322554E+01  9.11661287E+00  6.11492844E-01  7.12239149E+00
  9    9    2      O    8   --   6.79751690E+01  9.28130064E+00  1.05274415E+00  7.05328157E+00
  10   10   4      O    8   --   7.38502995E+01  9.21434099E+00  2.71956766E-01  7.01750915E+00
  11   11   5      O    8   --   7.59941900E+01  9.18753308E+00  4.78119980E-01  7.16845951E+00
  12   12   5      O    8   --   7.59941846E+01  9.18753283E+00  4.78113002E-01  7.16845934E+00
  13   13   3      O    8   --   7.13322442E+01  9.11661287E+00  6.11391115E-01  7.12239132E+00
  14   14   2      O    8   --   6.79751588E+01  9.28130065E+00  1.05272578E+00  7.05328108E+00
  15   15   4      O    8   --   7.38503002E+01  9.21434147E+00  2.71957857E-01  7.01750915E+00
  16   16   5      O    8   --   7.59941750E+01  9.18753307E+00  4.78115474E-01  7.16845935E+00
  17   17   1      O    8   --   7.47752567E+01  9.24907024E+00 -4.04489965E-01  7.26441625E+00
  18   18   2      O    8   --   6.79751786E+01  9.28130062E+00  1.05274014E+00  7.05328080E+00
  19   19   3      O    8   --   7.13322717E+01  9.11661245E+00  6.11492849E-01  7.12239077E+00
  20   20   4      O    8   --   7.38502982E+01  9.21434123E+00  2.71950226E-01  7.01750918E+00
  21   21   6      Ru   44  --   7.32423484E+01  4.07797508E+01 -7.03786920E-01  1.40818767E+01
  22   22   6      Ru   44  --   7.32423340E+01  4.07797503E+01 -7.03788912E-01  1.40818754E+01
  23   23   6      Ru   44  --   7.32423636E+01  4.07797510E+01 -7.03784712E-01  1.40818763E+01
  24   24   6      Ru   44  --   7.32423140E+01  4.07797498E+01 -7.03781063E-01  1.40818757E+01
  25   25   7      Ta   73  --   6.18348381E+01  1.16534426E+02  3.72478639E-01  1.00826735E+01
  26   26   7      Ta   73  --   6.18348379E+01  1.16534427E+02  3.72464317E-01  1.00826736E+01
  27   27   7      Ta   73  --   6.18348335E+01  1.16534425E+02  3.72458988E-01  1.00826736E+01
  28   28   7      Ta   73  --   6.18348334E+01  1.16534425E+02  3.72465319E-01  1.00826736E+01
  29   29   8      Tl   81  --   1.42803176E+02  7.88934008E+01 -1.67840600E+00  1.42093956E+01
  30   30   8      Tl   81  --   1.42803171E+02  7.88934007E+01 -1.67851159E+00  1.42093955E+01
  31   31   8      Tl   81  --   1.42803154E+02  7.88934011E+01 -1.67850013E+00  1.42093953E+01
  32   32   8      Tl   81  --   1.42803161E+02  7.88934010E+01 -1.67839956E+00  1.42093954E+01
------------------------------------------------------------------------------------------------
  Sum                            2.56722998E+03  1.12902574E+03 -1.04429798E-11  2.96000007E+02
```

critic2 took 2.9 s, reading the grids included, with 16 threads (AMD EPYC).

The basins hold 296.000 of the cell's 296 valence electrons, and fill 380.42 of its 380.42 Å³. An atom's charge is the valence count that the calculation gives it, less the electrons N in its basin. Its radius is that of a sphere of the basin's volume.

The moments are sums of VASP's spin density in soft-edged spheres round the atoms, as large as can be without overlapping (radii Ru 0.88 Å). They miss the spin between the spheres, so they can lie below VASP's projected moments.

| Site | Atoms | Fractional position | Valence | N | Charge (e) | Volume (Å³) | Radius (Å) | Moment in a sphere (μB) |
| --- | --- | --- | --- | --- | --- | --- | --- | --- |
| Ta | 4 | 0.250 0.085 0.417 | 13 | 10.083 | +2.917 | 9.16 | 1.30 | 0.00, 0.00, 0.00, 0.00 |
| Tl | 4 | 0.250 0.085 0.086 | 15 | 14.209 | +0.791 | 21.16 | 1.72 | 0.00, 0.00, 0.00, 0.00 |
| Ru | 4 | 0.750 0.336 0.248 | 16 | 14.082 | +1.918 | 10.85 | 1.37 | +1.07, -1.07, -1.07, +1.07 |
| O1 | 4 | 0.750 0.904 0.456 | 6 | 7.264 | -1.264 | 11.08 | 1.38 | 0.00, 0.00, 0.00, 0.00 |
| O2 | 4 | 0.250 0.268 0.317 | 6 | 7.053 | -1.053 | 10.07 | 1.34 | +0.04, -0.04, -0.04, +0.04 |
| O3 | 4 | 0.250 0.401 0.174 | 6 | 7.122 | -1.122 | 10.57 | 1.36 | +0.02, -0.02, -0.02, +0.02 |
| O4 | 4 | 0.750 0.084 0.209 | 6 | 7.018 | -1.018 | 10.94 | 1.38 | -0.01, +0.01, -0.01, +0.01 |
| O5 | 4 | 0.750 0.737 0.070 | 6 | 7.168 | -1.168 | 11.26 | 1.39 | 0.00, 0.00, 0.00, 0.00 |

For an error bar the charges were found again in r²SCAN+U with lighter settings: 500 eV, a 3×2×1 mesh, a grid of 40×90×200 points and no rVV10.

```
* Integrated atomic properties
# Integrable properties 1 to 4
# Id   cp   ncp   Name  Z   mult     Volume            Pop             Lap          electrons
  1    1    1      O    8   --   7.47777916E+01  9.31464342E+00 -8.14393062E-01  7.26703632E+00
  2    2    1      O    8   --   7.47777916E+01  9.31464342E+00 -8.14393062E-01  7.26703632E+00
  3    3    2      O    8   --   6.79956607E+01  9.06171035E+00  2.84040592E-01  7.05429268E+00
  4    4    3      O    8   --   7.12843670E+01  9.21926131E+00 -5.54997367E-02  7.12194967E+00
  5    5    4      O    8   --   7.39077771E+01  8.99000167E+00 -5.84750611E-01  7.02281904E+00
  6    6    1      O    8   --   7.47777916E+01  9.31464342E+00 -8.14393062E-01  7.26703632E+00
  7    7    5      O    8   --   7.59332457E+01  9.28449629E+00  3.34621898E-01  7.16778014E+00
  8    8    3      O    8   --   7.12843670E+01  9.21926131E+00 -5.54997367E-02  7.12194967E+00
  9    9    2      O    8   --   6.79956607E+01  9.06171035E+00  2.84040592E-01  7.05429268E+00
  10   10   4      O    8   --   7.39077771E+01  8.99000167E+00 -5.84750611E-01  7.02281904E+00
  11   11   5      O    8   --   7.59332457E+01  9.28449629E+00  3.34621898E-01  7.16778014E+00
  12   12   5      O    8   --   7.59332457E+01  9.28449629E+00  3.34621898E-01  7.16778014E+00
  13   13   3      O    8   --   7.12843670E+01  9.21926131E+00 -5.54997367E-02  7.12194967E+00
  14   14   2      O    8   --   6.79956607E+01  9.06171035E+00  2.84040592E-01  7.05429268E+00
  15   15   4      O    8   --   7.39077771E+01  8.99000167E+00 -5.84750611E-01  7.02281904E+00
  16   16   5      O    8   --   7.59332457E+01  9.28449629E+00  3.34621898E-01  7.16778014E+00
  17   17   1      O    8   --   7.47777916E+01  9.31464342E+00 -8.14393062E-01  7.26703632E+00
  18   18   2      O    8   --   6.79956607E+01  9.06171035E+00  2.84040592E-01  7.05429268E+00
  19   19   3      O    8   --   7.12843670E+01  9.21926131E+00 -5.54997367E-02  7.12194967E+00
  20   20   4      O    8   --   7.39077771E+01  8.99000167E+00 -5.84750610E-01  7.02281904E+00
  21   21   6      Ru   44  --   7.32256171E+01  4.12284447E+01  9.92364187E-02  1.40814098E+01
  22   22   6      Ru   44  --   7.32256171E+01  4.12284447E+01  9.92364187E-02  1.40814098E+01
  23   23   6      Ru   44  --   7.32256171E+01  4.12284447E+01  9.92364186E-02  1.40814098E+01
  24   24   6      Ru   44  --   7.32256171E+01  4.12284447E+01  9.92364187E-02  1.40814098E+01
  25   25   7      Ta   73  --   6.18877502E+01  6.53773596E+01  8.33370902E-01  1.00836531E+01
  26   26   7      Ta   73  --   6.18877502E+01  6.53773596E+01  8.33370902E-01  1.00836531E+01
  27   27   7      Ta   73  --   6.18877502E+01  6.53773596E+01  8.33370902E-01  1.00836531E+01
  28   28   7      Ta   73  --   6.18877502E+01  6.53773596E+01  8.33370902E-01  1.00836531E+01
  29   29   8      Tl   81  --   1.42795287E+02  8.01425439E+01 -9.66264017E-02  1.42010616E+01
  30   30   8      Tl   81  --   1.42795287E+02  8.01425439E+01 -9.66264017E-02  1.42010616E+01
  31   31   8      Tl   81  --   1.42795287E+02  8.01425439E+01 -9.66264017E-02  1.42010616E+01
  32   32   8      Tl   81  --   1.42795287E+02  8.01425439E+01 -9.66264018E-02  1.42010616E+01
------------------------------------------------------------------------------------------------
  Sum                            2.56722998E+03  9.30473845E+02  1.05386949E-11  2.96000009E+02
```

critic2 took 1.8 s, reading the grids included, with 16 threads (AMD EPYC).

Then they were found with those settings in the hybrid HSE06, with no U.

```
       N       E                     dE             d eps       ncg     rms          rms(c)
DAV:   1    -0.308958117496E+03   -0.30896E+03   -0.81461E+00  3408   0.131E+01    0.131E+02
DAV:   2    -0.309089307258E+03   -0.13119E+00   -0.11541E+00  4936   0.470E+00    0.212E+02
DAV:   3    -0.309072381127E+03    0.16926E-01   -0.88215E-02  4600   0.155E+00    0.186E+02
DAV:   4    -0.309062993011E+03    0.93881E-02   -0.26887E-02  3992   0.677E-01    0.150E+02
DAV:   5    -0.309061700809E+03    0.12922E-02   -0.13262E-02  3448   0.428E-01    0.122E+02
DAV:   6    -0.309062303680E+03   -0.60287E-03   -0.42116E-03  2540   0.303E-01    0.969E+01
DAV:   7    -0.309063111136E+03   -0.80746E-03   -0.23402E-03  1984   0.264E-01    0.751E+01
DAV:   8    -0.309063786782E+03   -0.67565E-03   -0.17552E-03  1732   0.259E-01    0.593E+01
DAV:   9    -0.309064323383E+03   -0.53660E-03   -0.13144E-03  1680   0.258E-01    0.467E+01
DAV:  10    -0.309064747670E+03   -0.42429E-03   -0.13700E-03  1696   0.249E-01    0.382E+01
DAV:  11    -0.309065050538E+03   -0.30287E-03   -0.89086E-04  1568   0.226E-01    0.300E+01
DAV:  12    -0.309065285836E+03   -0.23530E-03   -0.88407E-04  1496   0.212E-01    0.246E+01
DAV:  13    -0.309065449290E+03   -0.16345E-03   -0.56754E-04  1456   0.197E-01    0.193E+01
DAV:  14    -0.309065566610E+03   -0.11732E-03   -0.46635E-04  1432   0.182E-01
   1 F= -.30906557E+03 E0= -.30906557E+03  d E =-.298505E-12  mag=    -0.0000
```

```
* Integrated atomic properties
# Integrable properties 1 to 4
# Id   cp   ncp   Name  Z   mult     Volume            Pop             Lap          electrons
  1    1    1      O    8   --   7.49969057E+01  9.33628466E+00 -8.74516425E-01  7.28856376E+00
  2    2    1      O    8   --   7.49969077E+01  9.33628468E+00 -8.74517738E-01  7.28856389E+00
  3    3    2      O    8   --   6.80045045E+01  9.07058199E+00  2.58743180E-01  7.06316308E+00
  4    4    3      O    8   --   7.13348351E+01  9.23083558E+00 -2.77522997E-02  7.13338995E+00
  5    5    4      O    8   --   7.38737481E+01  8.99286962E+00 -5.59653606E-01  7.02568487E+00
  6    6    1      O    8   --   7.49969069E+01  9.33628470E+00 -8.74516068E-01  7.28856384E+00
  7    7    5      O    8   --   7.62395811E+01  9.30889724E+00  3.35965935E-01  7.19203218E+00
  8    8    3      O    8   --   7.13348294E+01  9.23083502E+00 -2.77525148E-02  7.13338933E+00
  9    9    2      O    8   --   6.80044969E+01  9.07058160E+00  2.58741879E-01  7.06316247E+00
  10   10   4      O    8   --   7.38737474E+01  8.99286954E+00 -5.59657743E-01  7.02568474E+00
  11   11   5      O    8   --   7.62395795E+01  9.30889705E+00  3.35965989E-01  7.19203210E+00
  12   12   5      O    8   --   7.62395800E+01  9.30889712E+00  3.35964981E-01  7.19203219E+00
  13   13   3      O    8   --   7.13348276E+01  9.23083489E+00 -2.77521569E-02  7.13338929E+00
  14   14   2      O    8   --   6.80044962E+01  9.07058149E+00  2.58743116E-01  7.06316245E+00
  15   15   4      O    8   --   7.38737484E+01  8.99286965E+00 -5.59652975E-01  7.02568488E+00
  16   16   5      O    8   --   7.62395798E+01  9.30889708E+00  3.35966267E-01  7.19203203E+00
  17   17   1      O    8   --   7.49969075E+01  9.33628473E+00 -8.74516667E-01  7.28856391E+00
  18   18   2      O    8   --   6.80045013E+01  9.07058180E+00  2.58743687E-01  7.06316285E+00
  19   19   3      O    8   --   7.13348314E+01  9.23083545E+00 -2.77520566E-02  7.13338986E+00
  20   20   4      O    8   --   7.38737463E+01  8.99286950E+00 -5.59658489E-01  7.02568472E+00
  21   21   6      Ru   44  --   7.36624487E+01  4.12351395E+01  1.15535240E-01  1.40876724E+01
  22   22   6      Ru   44  --   7.36624747E+01  4.12351412E+01  1.15533718E-01  1.40876750E+01
  23   23   6      Ru   44  --   7.36624780E+01  4.12351407E+01  1.15534412E-01  1.40876753E+01
  24   24   6      Ru   44  --   7.36624514E+01  4.12351398E+01  1.15534463E-01  1.40876725E+01
  25   25   7      Ta   73  --   6.14644119E+01  6.53254348E+01  8.62672662E-01  1.00317656E+01
  26   26   7      Ta   73  --   6.14644060E+01  6.53254353E+01  8.62672788E-01  1.00317651E+01
  27   27   7      Ta   73  --   6.14644124E+01  6.53254331E+01  8.62672364E-01  1.00317656E+01
  28   28   7      Ta   73  --   6.14644164E+01  6.53254315E+01  8.62673796E-01  1.00317652E+01
  29   29   8      Tl   81  --   1.42231056E+02  8.01183184E+01 -1.10990643E-01  1.41777300E+01
  30   30   8      Tl   81  --   1.42231055E+02  8.01183178E+01 -1.10991190E-01  1.41777301E+01
  31   31   8      Tl   81  --   1.42231053E+02  8.01183175E+01 -1.10992070E-01  1.41777300E+01
  32   32   8      Tl   81  --   1.42231059E+02  8.01183184E+01 -1.10991835E-01  1.41777302E+01
------------------------------------------------------------------------------------------------
  Sum                            2.56722998E+03  9.30473441E+02  2.07417972E-11  2.96000009E+02
```

The error bar is the root of the sum of the squares of the two changes in each element's mean. It covers the settings and the choice between these two functionals, and not the choice of how to divide space.

| Element | First run (e) | Lighter settings (e) | HSE06 (e) | ± |
| --- | --- | --- | --- | --- |
| Ta | +2.917 | +2.916 | +2.968 | 0.052 |
| Tl | +0.791 | +0.799 | +0.822 | 0.025 |
| Ru | +1.918 | +1.919 | +1.912 | 0.006 |
| O | -1.125 | -1.127 | -1.141 | 0.014 |

Hirshfeld's rule divides space otherwise. It shares the density at each point among the atoms in proportion to their free, neutral densities, and usually gives smaller charges. Here it was applied to the smooth valence density of the first run.

```
* Integrated atomic properties
# Integrable properties 1 to 4
# Id   cp   ncp   Name  Z   mult     Volume            Pop             Lap          electrons
  1    1    1      O    8   --   4.92008383E+01  8.30964027E+00 -2.55924553E+00  6.31759734E+00
  2    2    1      O    8   --   4.92008383E+01  8.30964008E+00 -2.55924529E+00  6.31759732E+00
  3    3    2      O    8   --   4.83934903E+01  8.52929308E+00 -2.13346141E+00  6.29801930E+00
  4    4    3      O    8   --   4.87211085E+01  8.30320524E+00 -2.23031793E+00  6.30379497E+00
  5    5    4      O    8   --   5.17899087E+01  8.51225093E+00 -1.99675233E+00  6.31321039E+00
  6    6    1      O    8   --   4.92008383E+01  8.30964006E+00 -2.55924537E+00  6.31759729E+00
  7    7    5      O    8   --   5.09130510E+01  8.33100761E+00 -2.28538882E+00  6.30009332E+00
  8    8    3      O    8   --   4.87211085E+01  8.30320625E+00 -2.23031833E+00  6.30379611E+00
  9    9    2      O    8   --   4.83934903E+01  8.52929356E+00 -2.13346138E+00  6.29802017E+00
  10   10   4      O    8   --   5.17899087E+01  8.51225078E+00 -1.99675224E+00  6.31321036E+00
  11   11   5      O    8   --   5.09130510E+01  8.33100757E+00 -2.28538913E+00  6.30009326E+00
  12   12   5      O    8   --   5.09130510E+01  8.33100731E+00 -2.28538916E+00  6.30009315E+00
  13   13   3      O    8   --   4.87211085E+01  8.30320623E+00 -2.23031852E+00  6.30379609E+00
  14   14   2      O    8   --   4.83934903E+01  8.52929348E+00 -2.13346163E+00  6.29801984E+00
  15   15   4      O    8   --   5.17899087E+01  8.51225118E+00 -1.99675254E+00  6.31321042E+00
  16   16   5      O    8   --   5.09130510E+01  8.33100769E+00 -2.28538909E+00  6.30009321E+00
  17   17   1      O    8   --   4.92008383E+01  8.30964008E+00 -2.55924560E+00  6.31759750E+00
  18   18   2      O    8   --   4.83934903E+01  8.52929314E+00 -2.13346169E+00  6.29801924E+00
  19   19   3      O    8   --   4.87211085E+01  8.30320537E+00 -2.23031848E+00  6.30379511E+00
  20   20   4      O    8   --   5.17899087E+01  8.51225096E+00 -1.99675246E+00  6.31321046E+00
  21   21   6      Ru   44  --   1.08903415E+02  4.20990587E+01  3.56558687E+00  1.53976156E+01
  22   22   6      Ru   44  --   1.08903415E+02  4.20990587E+01  3.56558664E+00  1.53976149E+01
  23   23   6      Ru   44  --   1.08903415E+02  4.20990586E+01  3.56558702E+00  1.53976146E+01
  24   24   6      Ru   44  --   1.08903415E+02  4.20990589E+01  3.56558709E+00  1.53976157E+01
  25   25   7      Ta   73  --   1.23152614E+02  1.18797460E+02  5.91866030E+00  1.23732615E+01
  26   26   7      Ta   73  --   1.23152614E+02  1.18797461E+02  5.91865971E+00  1.23732617E+01
  27   27   7      Ta   73  --   1.23152614E+02  1.18797459E+02  5.91866036E+00  1.23732615E+01
  28   28   7      Ta   73  --   1.23152614E+02  1.18797459E+02  5.91866038E+00  1.23732615E+01
  29   29   8      Tl   81  --   1.60733071E+02  7.93745180E+01  1.72091911E+00  1.46964088E+01
  30   30   8      Tl   81  --   1.60733071E+02  7.93745180E+01  1.72091944E+00  1.46964088E+01
  31   31   8      Tl   81  --   1.60733071E+02  7.93745188E+01  1.72092019E+00  1.46964090E+01
  32   32   8      Tl   81  --   1.60733071E+02  7.93745185E+01  1.72091983E+00  1.46964088E+01
------------------------------------------------------------------------------------------------
  Sum                            2.56722998E+03  1.12902574E+03  4.49006143E-09  2.96000007E+02
```

critic2 took 8.0 s, reading the grids included, with 16 threads (AMD EPYC).

| Element | Valence | Mean N | Hirshfeld charge (e) | Bader charge (e) |
| --- | --- | --- | --- | --- |
| Ta | 13 | 12.373 | +0.627 | +2.917 |
| Tl | 15 | 14.696 | +0.304 | +0.791 |
| Ru | 16 | 15.398 | +0.602 | +1.918 |
| O | 6 | 6.307 | -0.307 | -1.125 |

The nominal charges are oxidation states that were assumed with the composition, and not calculated, so they need not be this structure's. Against them the mean Bader charges are Ta +2.92 for +5 (58%), Tl +0.79 for +1 (79%), Ru +1.92 for +4 (48%) and O -1.13 for -2 (56%).

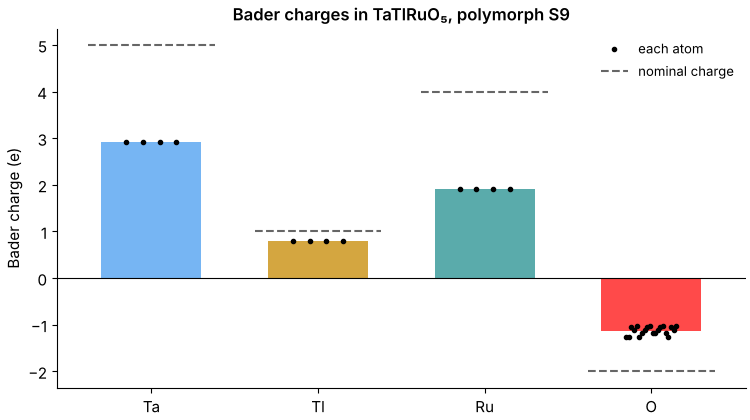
The Bader charge of each atom (dots) and each element's mean (bars), with the assumed nominal charges (dashed).

Neighbours are pairs with no third atom in the sphere that they span, and within 1.2 times either atom's nearest distance, with each distance scaled by the two covalent radii. A contact with under a fifth of the density of the densest one between the same elements is left out, as is one whose line dips twice. Along each pair's straight line the density of all electrons was interpolated, and its least value found. That lies close to the bond critical point of an unbent bond. It is low where closed shells touch, and higher where electrons are shared. Its place divides the distance into two radii.

| Pair | Distance (Å) | In the cell | Least density (e/Å³) | First radius (Å) | Second radius (Å) |
| --- | --- | --- | --- | --- | --- |
| Ta–O5 | 1.949 | 8 | 0.990 | 1.03 | 0.92 |
| Ta–O3 | 1.994 | 4 | 0.893 | 1.04 | 0.96 |
| Ta–O1 | 2.108 | 4 | 0.691 | 1.10 | 1.01 |
| Ta–O2 | 2.115 | 4 | 0.675 | 1.10 | 1.02 |
| Ta–O1 | 2.159 | 8 | 0.609 | 1.12 | 1.04 |
| Ru–O4 | 1.930 | 4 | 0.926 | 1.00 | 0.93 |
| Ru–O4 | 1.931 | 4 | 0.921 | 1.00 | 0.93 |
| Ru–O2 | 2.015 | 8 | 0.765 | 1.03 | 0.99 |
| Ru–O3 | 2.074 | 8 | 0.634 | 1.06 | 1.02 |
| Tl–O4 | 2.578 | 8 | 0.246 | 1.37 | 1.21 |
| Tl–O3 | 2.700 | 4 | 0.192 | 1.43 | 1.27 |
| Tl–Tl | 3.192 | 4 | 0.144 | 1.60 | 1.60 |
| Tl–Tl | 3.480 | 4 | 0.098 | 1.74 | 1.74 |

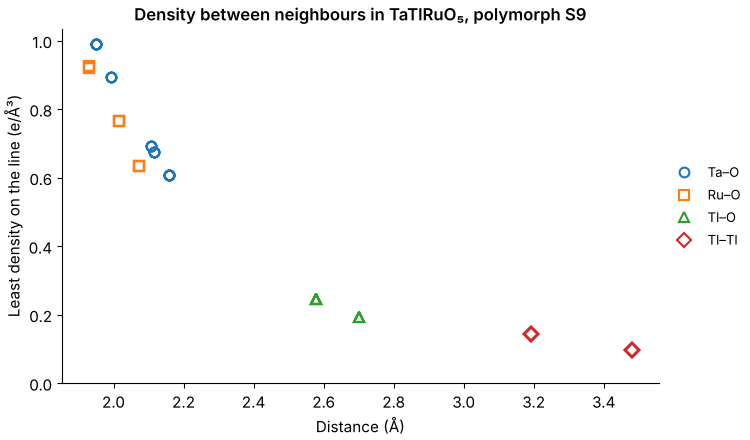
The least electron density on the straight line between each pair of neighbours, against their distance.

This is the density in e/Å³ along the densest contact of each pair of elements, against the share of the way from the first atom to the second.

| Share | Ta–O, 1.95 Å | Ru–O, 1.93 Å | Tl–O, 2.58 Å | Tl–Tl, 3.19 Å |
| --- | --- | --- | --- | --- |
| 0.15 | 102 | 39.9 | 28.1 | 15.3 |
| 0.20 | 29.9 | 12.9 | 12.4 | 5.82 |
| 0.25 | 12.3 | 8.26 | 5.62 | 2.19 |
| 0.30 | 6.43 | 5.21 | 2.53 | 0.928 |
| 0.35 | 3.56 | 3.03 | 1.21 | 0.453 |
| 0.40 | 2.05 | 1.77 | 0.63 | 0.253 |
| 0.45 | 1.31 | 1.17 | 0.371 | 0.168 |
| 0.50 | 1.02 | 0.944 | 0.264 | 0.144 |
| 0.55 | 1.01 | 0.962 | 0.25 | 0.168 |
| 0.60 | 1.21 | 1.18 | 0.318 | 0.253 |
| 0.65 | 1.63 | 1.61 | 0.489 | 0.453 |
| 0.70 | 2.32 | 2.3 | 0.846 | 0.928 |
| 0.75 | 3.37 | 3.34 | 1.54 | 2.19 |
| 0.80 | 4.83 | 4.78 | 2.82 | 5.82 |
| 0.85 | 6.65 | 6.59 | 4.89 | 15.3 |

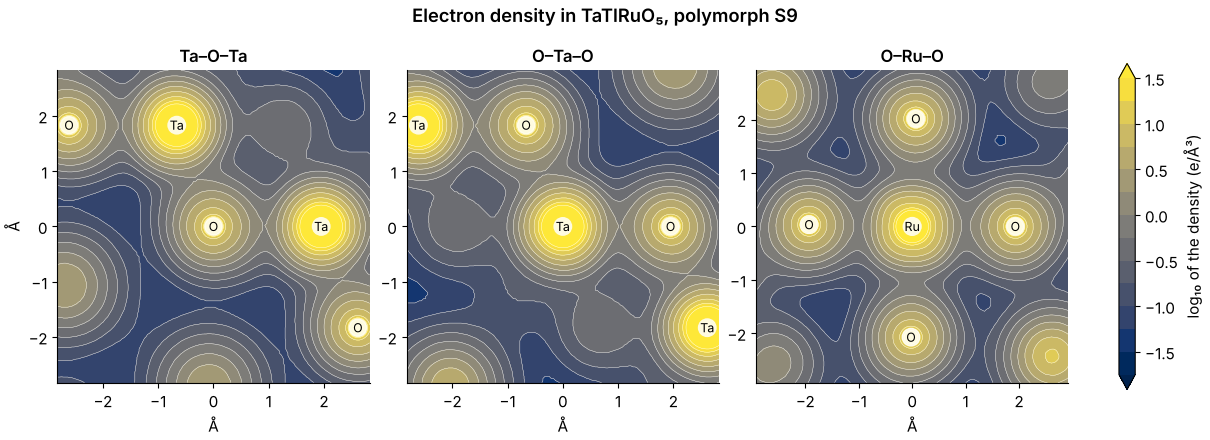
The density of all electrons in planes through Ta–O–Ta, O–Ta–O and O–Ru–O, with contours a quarter of a decade apart. Atoms within 0.35 Å of a plane are labelled.

The electron localisation function, ELF, is near 1 where electrons pair, 0.5 in a uniform gas, and near 0 between closed shells. It was found from the smooth valence orbitals, as the mean of the two spins', on a grid of 20×48×100 points, so it is only qualitative near a nucleus, and means nothing inside the cores. These are its values along the same lines.

| Share | Ta–O | Ru–O | Tl–O | Tl–Tl |
| --- | --- | --- | --- | --- |
| 0.25 | 0.84 | 0.69 | 0.15 | 0.27 |
| 0.30 | 0.81 | 0.64 | 0.23 | 0.39 |
| 0.35 | 0.71 | 0.53 | 0.33 | 0.38 |
| 0.40 | 0.51 | 0.35 | 0.33 | 0.28 |
| 0.45 | 0.31 | 0.21 | 0.21 | 0.17 |
| 0.50 | 0.26 | 0.20 | 0.12 | 0.12 |
| 0.55 | 0.39 | 0.36 | 0.13 | 0.17 |
| 0.60 | 0.61 | 0.60 | 0.29 | 0.28 |
| 0.65 | 0.77 | 0.77 | 0.58 | 0.38 |
| 0.70 | 0.82 | 0.83 | 0.78 | 0.39 |
| 0.75 | 0.81 | 0.81 | 0.85 | 0.27 |

| Pair | Mean ELF where the density is least |
| --- | --- |
| Ta–O | 0.29 |
| Ru–O | 0.21 |
| Tl–O | 0.10 |
| Tl–Tl | 0.11 |

Its maxima above 0.6 that lie over 0.45 Å from every nucleus mark bonding pairs, lone pairs, or the closed outer shell of an anion or a cation. One this close to a heavy atom can lie inside its core. In a void with almost no density the function is unreliable. Those over 0.5 Å beyond the nearest atom's covalent radius aren't listed. This is the highest beside each site.

| Nearest site | ELF | Fractional position | Distance (Å) | Next nearest | Its distance (Å) |
| --- | --- | --- | --- | --- | --- |
| O1 | 0.87 | 0.750 0.333 0.060 | 0.57 | Tl | 2.44 |
| O2 | 0.87 | 0.250 0.333 0.340 | 0.60 | Tl | 2.19 |
| O5 | 0.87 | 0.250 0.688 0.580 | 0.57 | Ta | 2.29 |
| Ta | 0.87 | 0.250 0.146 0.430 | 0.49 | O5 | 1.73 |
| O3 | 0.86 | 0.750 0.667 0.850 | 0.62 | Tl | 2.08 |
| O4 | 0.86 | 0.600 0.083 0.190 | 0.57 | Tl | 2.05 |
| Ru | 0.82 | 0.750 0.292 0.280 | 0.61 | O2 | 1.72 |

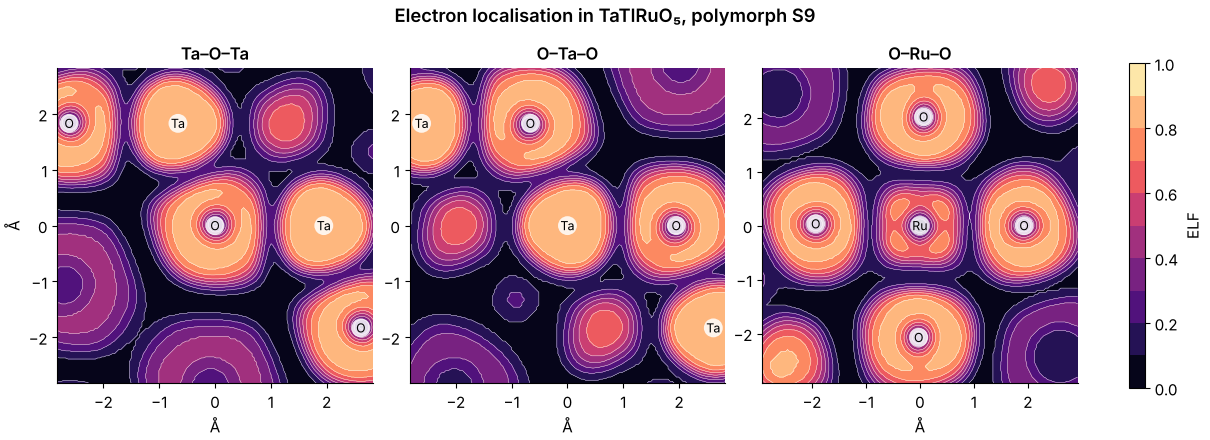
The electron localisation function of the valence electrons in planes through Ta–O–Ta, O–Ta–O and O–Ru–O. Atoms within 0.35 Å of a plane are labelled, and values inside their cores mean nothing. Any specks or ragged edges where the density is low are numerical noise.

VASP averages an electron's electrostatic energy in the smooth density over a small sphere round each nucleus. Between atoms of one element, a lower energy tends to bind the core electrons more tightly. It isn't a core level, which also feels exchange and correlation, and the true shape of the atom's own shells inside its sphere. So calculated core levels can split by more or less. These are VASP's values in eV, with the atoms in order of atomic number.

```
 average (electrostatic) potential at core
       1-117.3452       2-117.3452       3-117.8074       4-118.0701       5-117.9256
       6-117.3452       7-117.6739       8-118.0701       9-117.8074      10-117.9256
      11-117.6739      12-117.6739      13-118.0701      14-117.8074      15-117.9256
      16-117.6739      17-117.3452      18-117.8074      19-118.0701      20-117.9256
      21 -98.9244      22 -98.9244      23 -98.9244      24 -98.9244      25 -95.1606
      26 -95.1606      27 -95.1606      28 -95.1606      29 -51.4253      30 -51.4253
      31 -51.4253      32 -51.4253
```

| Site | Energy at the core (eV) | Below the element's mean (eV) | Madelung potential of the Bader charges (V) | Of the nominal charges (V) |
| --- | --- | --- | --- | --- |
| Ta | -95.161 | 0.00 | -28.90 | -48.91 |
| Tl | -51.425 | 0.00 | -8.51 | -13.79 |
| Ru | -98.924 | 0.00 | -23.22 | -45.14 |
| O1 | -117.345 | -0.42 | +16.63 | +27.30 |
| O2 | -117.807 | +0.04 | +12.05 | +24.21 |
| O3 | -118.070 | +0.31 | +13.53 | +26.11 |
| O4 | -117.926 | +0.16 | +10.10 | +21.44 |
| O5 | -117.674 | -0.09 | +15.79 | +26.32 |

The Madelung potentials are Ewald sums over point charges at the other nuclei. A higher one binds electrons more tightly, but it leaves out the atom's own charge and the shapes of its neighbours, so it need not follow small shifts. Their energy, E = ½ Σ qV, is -13.32 eV per atom with the Bader charges and -43.10 with the nominal ones.
